# The orderings of Sr2SnB12O21 on framework F2

The nominal charges in Sr2SnB12O21 are Sr +2, Sn +2, B +3 and O -2. This lists ways in which its elements can be arranged on one framework, each relaxed, atoms and cell together. These energies come from a learned interatomic potential, not from DFT, and are for static structures at zero pressure.

Framework F2 was taken from state S2. In its cell of 36 atoms, Sr and Sn share sites, which gives 3 arrangements. With the shared sites taken as alike it has space group P1, and 1 symmetry operations map the cell on itself. Symmetry leaves 3 distinct ones, and all were relaxed.

The mean cell, in Å and degrees: a 6.501, b 6.582, c 9.555, α 87.8, β 89.2, γ 60.5
Its other atoms, in fractional coordinates:
B 0.120 0.784 0.168
B 0.947 0.756 0.843
B 0.880 0.154 0.818
B 0.945 0.221 0.177
B 0.153 0.016 0.450
B 0.714 0.193 0.484
B 0.509 0.969 0.541
B 0.119 0.388 0.856
B 0.562 0.556 0.188
B 0.487 0.629 0.450
B 0.893 0.599 0.096
B 0.526 0.098 0.785
O 0.656 0.231 0.769
O 0.402 0.095 0.664
O 0.581 0.645 0.317
O 0.101 0.568 0.746
O 0.347 0.203 0.897
O 0.714 0.292 0.182
O 0.700 0.859 0.826
O 0.909 0.787 0.166
O 0.030 0.374 0.170
O 0.585 0.714 0.558
O 0.511 0.400 0.484
O 0.219 0.786 0.459
O 0.328 0.586 0.157
O 0.648 0.659 0.078
O 0.019 0.578 0.963
O 0.720 0.983 0.495
O 0.321 0.082 0.431
O 0.934 0.329 0.827
O 0.123 0.992 0.179
O 0.926 0.195 0.465
O 0.027 0.925 0.857
The shared sites:
1 0.490 0.656 0.809
2 0.040 0.539 0.505
3 0.471 0.088 0.160

Each line gives the elements on the shared sites in that order, the space group before relaxing if it isn't P1, the number of arrangements that symmetry makes the same as this one, the relaxed volume in Å³/atom, and the energy in meV per atom above the lowest state of Sr2SnB12O21 that the search found. 

Sn Sr Sr, ×1, 9.89, +24.5
Sr Sn Sr, ×1, 9.88, +27.6
Sr Sr Sn, ×1, 9.88, +35.7

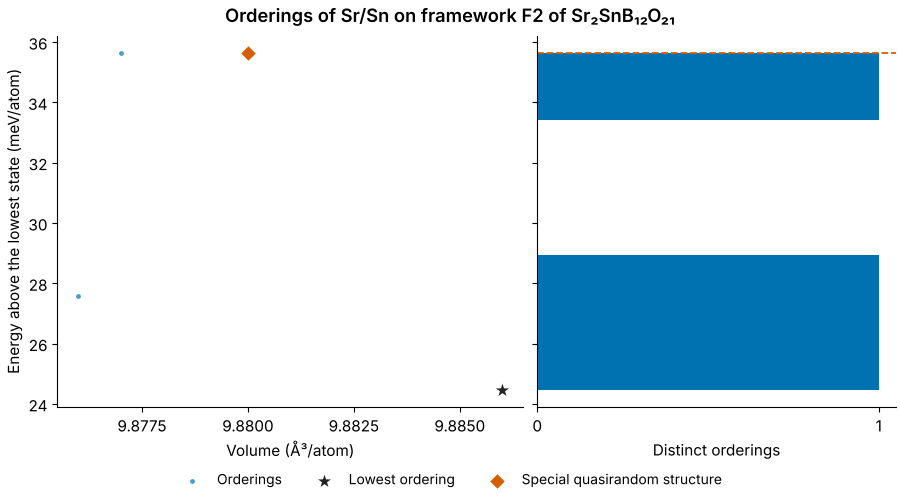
The 3 distinct orderings of Sr/Sn in the 36-atom cell of framework F2 lie from +24.5 to +35.7 meV/atom once relaxed. The special quasirandom structure lies at +35.6. The mean over all arrangements is +29.2.
